# The orderings of ScTl8FeBr12Cl2 on framework F3

The nominal charges in ScTl8FeBr12Cl2 are Sc +3, Tl +1, Fe +3, Br -1 and Cl -1. This lists ways in which its elements can be arranged on one framework, each relaxed, atoms and cell together. These energies come from a learned interatomic potential, not from DFT, and are for static structures at zero pressure.

Framework F3 was taken from state S317. In its cell of 48 atoms, Cl and Br share sites and Sc and Fe share sites, which gives 122850 arrangements. With the shared sites taken as alike it has space group P21/c, and 4 symmetry operations map the cell on itself. 1722 distinct ones were relaxed. A lattice cluster expansion proposed most of them, by importance sampling, but every energy is the potential's own.

The mean cell, in Å and degrees: a 7.671, b 13.473, c 15.730, α 69.3, β 89.8, γ 89.8
Its other atoms, in fractional coordinates:
Tl 0.432 0.161 0.724
Tl 0.929 0.839 0.775
Tl 0.570 0.839 0.276
Tl 0.070 0.162 0.226
Tl 0.498 0.817 0.561
Tl 0.429 0.758 0.900
Tl 0.501 0.183 0.438
Tl 0.570 0.243 0.100
Tl 0.911 0.542 0.696
Tl 0.414 0.456 0.803
Tl 0.088 0.458 0.303
Tl 0.589 0.544 0.197
Tl 0.931 0.242 0.601
Tl 0.000 0.184 0.940
Tl 0.068 0.758 0.399
Tl 0.000 0.816 0.060
The shared sites:
1 0.367 0.614 0.345
2 0.031 0.803 0.590
3 0.968 0.197 0.410
4 0.632 0.386 0.654
5 0.000 0.000 0.500
6 0.501 0.500 0.500
7 0.501 0.000 0.000
8 0.999 0.500 0.000
9 0.629 0.691 0.752
10 0.371 0.310 0.248
11 0.285 0.351 0.508
12 0.133 0.613 0.843
13 0.867 0.387 0.156
14 0.790 0.965 0.387
15 0.783 0.649 0.992
16 0.210 0.035 0.614
17 0.216 0.351 0.008
18 0.763 0.007 0.104
19 0.259 0.992 0.396
20 0.239 0.993 0.896
21 0.738 0.009 0.604
22 0.130 0.309 0.749
23 0.870 0.692 0.251
24 0.539 0.196 0.908
25 0.463 0.803 0.092
26 0.293 0.039 0.113
27 0.715 0.649 0.492
28 0.707 0.961 0.888
29 0.213 0.584 0.079
30 0.713 0.416 0.421
31 0.788 0.415 0.921
32 0.287 0.585 0.579

Each line gives the elements on the shared sites in that order, the space group before relaxing if it isn't P1, the number of arrangements that symmetry makes the same as this one, the relaxed volume in Å³/atom, and the energy in meV per atom above the lowest state of ScTl8FeBr12Cl2 that the search found. These are the 100 lowest of the 1722, in no order.

Cl Br Br Cl Fe Sc Fe Sc Br Br Br Br Br Br Cl Br Br Br Br Br Br Br Br Br Br Br Br Br Br Cl Br Br, ×4, 31.55, +4.1
Br Br Cl Br Sc Fe Fe Sc Br Br Br Cl Cl Cl Br Br Br Br Br Br Br Br Br Br Br Br Br Br Br Br Br Br, ×4, 31.57, +4.4
Cl Br Br Cl Fe Sc Sc Fe Br Br Br Br Br Br Br Br Br Cl Br Br Br Br Br Cl Br Br Br Br Br Br Br Br, ×4, 31.52, +4.4
Cl Br Br Br Fe Sc Fe Sc Br Br Br Br Cl Br Cl Br Br Br Br Br Br Br Br Br Br Br Br Br Br Cl Br Br, ×4, 31.55, +4.0
Br Cl Cl Br Sc Fe Fe Sc Br Br Br Cl Br Br Br Br Br Br Br Br Br Br Br Br Br Br Br Br Cl Br Br Br, ×4, 31.58, +4.1
Cl Br Br Br Fe Sc Fe Sc Br Br Cl Cl Br Br Br Br Br Br Br Br Br Br Br Br Br Br Br Br Br Cl Br Br, ×4, 31.55, +3.9
Cl Br Br Br Fe Sc Fe Sc Br Br Br Cl Cl Br Br Br Br Br Br Br Br Br Br Br Cl Br Br Br Br Br Br Br, ×4, 31.50, +4.5
Cl Br Br Cl Fe Sc Sc Fe Br Br Br Br Br Br Br Br Br Br Br Br Br Br Br Cl Br Br Br Br Br Cl Br Br, ×4, 31.49, +3.9
Cl Cl Cl Br Sc Sc Fe Fe Br Br Cl Br Br Br Br Br Br Br Br Br Br Br Br Br Br Br Br Br Br Br Br Br, ×4, 31.63, +3.7
Br Br Br Cl Fe Sc Fe Sc Br Br Br Br Cl Br Br Br Br Br Br Br Br Br Br Br Br Br Br Br Br Cl Br Cl, ×4, 31.49, +4.3
Br Cl Br Cl Sc Sc Fe Fe Br Br Br Br Br Br Br Br Br Br Br Br Br Br Br Br Br Br Cl Br Br Br Br Cl, ×4, 31.59, +4.2
Br Br Cl Br Sc Fe Fe Sc Br Br Br Br Cl Br Cl Br Cl Br Br Br Br Br Br Br Br Br Br Br Br Br Br Br, ×4, 31.67, +4.4
Cl Br Cl Cl Sc Sc Fe Fe Br Br Br Br Br Br Br Br Br Br Br Br Br Br Br Br Br Br Cl Br Br Br Br Br, ×4, 31.54, +3.8
Br Cl Br Cl Sc Sc Fe Fe Br Br Br Br Br Cl Br Br Br Br Br Br Br Br Br Br Br Br Cl Br Br Br Br Br, ×4, 31.70, +4.4
Br Br Br Cl Fe Sc Fe Sc Br Br Br Br Cl Br Br Br Cl Br Br Br Br Br Br Br Br Br Cl Br Br Br Br Br, ×4, 31.62, +3.9
Br Br Br Br Fe Fe Sc Sc Br Br Br Br Cl Br Cl Br Cl Br Br Br Br Br Br Br Cl Br Br Br Br Br Br Br, ×4, 31.68, +4.4
Cl Br Br Cl Fe Sc Sc Fe Br Br Br Br Br Br Br Br Br Br Br Br Br Br Br Br Cl Br Cl Br Br Br Br Br, ×4, 31.55, +3.8
Cl Br Br Cl Fe Sc Fe Sc Br Br Br Br Br Br Cl Br Br Br Br Br Br Br Br Br Br Br Br Br Br Br Cl Br, ×4, 31.54, +4.1
Br Cl Cl Br Sc Fe Fe Sc Br Br Br Cl Br Br Br Br Br Br Br Br Br Br Br Br Br Br Br Br Br Br Cl Br, ×4, 31.58, +4.1
Cl Br Br Br Fe Sc Fe Sc Br Br Br Br Br Br Cl Br Br Br Br Br Br Br Br Br Br Br Cl Br Cl Br Br Br, ×4, 31.65, +4.3
Br Cl Cl Br Sc Fe Fe Sc Br Br Br Cl Br Br Br Br Cl Br Br Br Br Br Br Br Br Br Br Br Br Br Br Br, ×4, 31.63, +3.8
Cl Br Br Br Fe Sc Fe Sc Br Br Cl Br Cl Br Cl Br Br Br Br Br Br Br Br Br Br Br Br Br Br Br Br Br, P21, ×2, 31.62, +3.9
Br Cl Cl Cl Sc Sc Fe Fe Br Br Br Br Br Br Br Br Br Br Br Br Cl Br Br Br Br Br Br Br Br Br Br Br, ×4, 31.60, +4.2
Cl Br Br Cl Fe Sc Fe Sc Br Br Br Cl Cl Br Br Br Br Br Br Br Br Br Br Br Br Br Br Br Br Br Br Br, P21/c, ×1, 31.43, +3.5
Br Br Br Br Fe Sc Fe Sc Br Br Cl Cl Cl Br Br Br Br Br Br Br Br Br Br Br Br Br Br Br Br Br Cl Br, ×4, 31.55, +4.1
Br Cl Cl Cl Sc Sc Fe Fe Br Br Br Br Br Br Br Br Br Br Br Br Br Br Br Br Br Br Br Br Br Cl Br Br, ×4, 31.57, +4.1
Cl Br Br Cl Fe Sc Fe Sc Br Br Br Br Cl Br Br Br Br Br Br Br Br Br Br Br Br Br Br Br Br Cl Br Br, ×4, 31.45, +3.6
Cl Br Br Cl Fe Sc Fe Sc Br Br Br Br Br Br Br Br Br Br Br Br Br Br Br Br Br Br Cl Br Br Br Cl Br, ×4, 31.53, +4.0
Br Br Br Cl Fe Sc Fe Sc Br Br Br Cl Br Br Br Br Br Br Br Br Br Br Br Br Br Br Cl Br Br Br Br Cl, ×4, 31.56, +3.9
Br Cl Cl Br Sc Fe Fe Sc Br Br Br Cl Br Br Br Cl Br Br Br Br Br Br Br Br Br Br Br Br Br Br Br Br, ×4, 31.64, +4.5
Br Br Br Cl Fe Sc Fe Sc Br Br Cl Cl Br Br Br Br Cl Br Br Br Br Br Br Br Br Br Br Br Br Br Br Br, ×4, 31.63, +4.1
Br Cl Br Br Sc Fe Fe Sc Br Br Br Br Cl Br Cl Br Cl Br Br Br Br Br Br Br Br Br Br Br Br Br Br Br, ×4, 31.66, +4.4
Br Br Cl Br Sc Fe Fe Sc Br Br Br Cl Cl Br Cl Br Br Br Br Br Br Br Br Br Br Br Br Br Br Br Br Br, ×4, 31.55, +3.8
Br Br Cl Cl Sc Sc Fe Fe Br Br Br Br Br Br Br Br Br Br Br Br Br Br Br Br Br Br Cl Br Br Br Br Cl, ×4, 31.59, +4.3
Br Br Cl Br Sc Fe Sc Fe Br Br Br Br Br Br Br Cl Br Br Br Br Br Br Br Cl Cl Br Br Br Br Br Br Br, ×4, 31.70, +4.5
Cl Cl Cl Br Sc Sc Fe Fe Br Br Br Br Br Br Br Br Br Br Br Br Cl Br Br Br Br Br Br Br Br Br Br Br, ×4, 31.60, +4.2
Br Br Br Cl Fe Sc Sc Fe Br Br Br Br Br Br Br Br Br Br Br Br Br Br Br Cl Br Br Cl Br Br Cl Br Br, ×4, 31.60, +4.3
Cl Br Br Cl Sc Sc Fe Fe Br Br Br Br Br Br Br Br Br Br Br Br Br Br Br Br Br Br Cl Br Br Cl Br Br, ×4, 31.49, +4.3
Cl Br Br Br Fe Sc Fe Sc Br Br Cl Br Cl Br Br Br Br Br Br Br Br Br Br Br Br Br Cl Br Br Br Br Br, ×4, 31.64, +4.4
Br Br Br Cl Fe Sc Fe Sc Br Br Br Br Cl Br Cl Br Br Br Br Br Br Br Br Br Br Br Br Br Br Cl Br Br, ×4, 31.55, +3.9
Br Br Cl Br Sc Fe Fe Sc Br Br Br Br Cl Br Cl Cl Br Br Br Br Br Br Br Br Br Br Br Br Br Br Br Br, ×4, 31.68, +4.5
Br Br Br Br Fe Sc Fe Sc Br Br Cl Cl Cl Br Br Br Br Br Br Br Br Br Br Br Br Br Br Br Br Cl Br Br, ×4, 31.54, +3.9
Br Br Cl Cl Sc Sc Fe Fe Br Br Cl Br Br Br Br Br Br Br Br Br Br Br Br Br Br Br Br Br Br Cl Br Br, ×4, 31.60, +4.3
Cl Cl Br Cl Sc Sc Fe Fe Br Br Br Br Br Cl Br Br Br Br Br Br Br Br Br Br Br Br Br Br Br Br Br Br, ×4, 31.56, +4.3
Cl Br Br Cl Fe Sc Fe Sc Br Br Br Br Cl Br Br Br Br Br Br Br Br Br Br Br Br Br Br Br Br Br Cl Br, ×4, 31.45, +3.6
Br Br Br Cl Fe Sc Fe Sc Br Br Br Cl Cl Br Br Br Br Br Br Br Br Br Br Br Br Br Cl Br Br Br Br Br, ×4, 31.51, +3.7
Br Cl Br Br Sc Fe Fe Sc Br Br Br Br Cl Br Cl Br Br Br Br Br Br Br Br Br Br Br Br Br Cl Br Br Br, ×4, 31.60, +4.2
Cl Br Br Br Fe Sc Fe Sc Br Br Br Br Cl Br Br Br Br Br Br Br Br Br Br Br Br Br Cl Br Cl Br Br Br, ×4, 31.56, +4.1
Br Br Br Br Fe Fe Sc Sc Br Br Br Cl Cl Br Cl Br Br Br Br Br Br Br Br Br Cl Br Br Br Br Br Br Br, ×4, 31.54, +3.7
Br Br Br Br Fe Sc Fe Sc Br Br Br Cl Cl Br Br Br Br Br Br Br Br Br Br Br Br Br Br Br Br Cl Cl Br, ×4, 31.48, +4.1
Cl Br Br Cl Fe Sc Fe Sc Br Br Br Cl Br Br Cl Br Br Br Br Br Br Br Br Br Br Br Br Br Br Br Br Br, ×4, 31.53, +3.8
Cl Cl Cl Br Sc Sc Fe Fe Br Br Br Br Br Br Br Cl Br Br Br Br Br Br Br Br Br Br Br Br Br Br Br Br, ×4, 31.62, +4.4
Cl Br Br Cl Fe Sc Fe Sc Br Br Cl Br Cl Br Br Br Br Br Br Br Br Br Br Br Br Br Br Br Br Br Br Br, ×4, 31.51, +3.7
Cl Br Br Br Fe Sc Sc Fe Br Br Br Br Br Br Br Br Br Br Br Cl Br Br Br Cl Cl Br Br Br Br Br Br Br, ×4, 31.60, +4.4
Br Cl Br Cl Sc Sc Fe Fe Br Br Br Br Br Br Br Br Br Br Br Br Br Br Br Br Br Br Cl Br Br Cl Br Br, ×4, 31.60, +4.3
Cl Br Br Br Fe Sc Fe Sc Br Br Br Cl Br Br Br Br Br Br Br Br Br Br Br Br Br Br Br Br Br Br Cl Cl, ×4, 31.49, +4.1
Cl Br Br Cl Fe Sc Fe Sc Br Br Br Br Br Br Cl Br Br Br Br Br Br Br Br Br Br Br Cl Br Br Br Br Br, ×4, 31.62, +4.1
Cl Cl Cl Cl Sc Sc Fe Fe Br Br Br Br Br Br Br Br Br Br Br Br Br Br Br Br Br Br Br Br Br Br Br Br, P-1, ×2, 31.51, +3.2
Br Br Br Cl Fe Sc Fe Sc Br Br Br Br Br Br Br Br Br Br Br Br Br Br Br Br Br Br Cl Br Br Cl Cl Br, ×4, 31.60, +4.5
Br Br Br Cl Fe Sc Fe Sc Br Br Br Br Cl Br Br Br Cl Br Br Br Br Br Br Br Br Br Br Br Br Br Cl Br, ×4, 31.55, +3.8
Br Br Br Br Fe Sc Fe Sc Br Br Br Cl Cl Br Cl Br Cl Br Br Br Br Br Br Br Br Br Br Br Br Br Br Br, P-1, ×2, 31.60, +4.3
Cl Br Br Br Fe Sc Fe Sc Br Br Br Cl Cl Br Br Br Br Br Br Br Br Br Br Br Br Br Br Br Br Cl Br Br, ×4, 31.46, +3.6
Cl Br Cl Cl Sc Sc Fe Fe Br Br Br Br Br Br Br Br Br Br Br Br Br Br Br Br Br Br Br Br Br Cl Br Br, ×4, 31.48, +3.9
Br Br Br Cl Fe Sc Fe Sc Br Br Cl Br Cl Br Br Br Cl Br Br Br Br Br Br Br Br Br Br Br Br Br Br Br, Pc, ×2, 31.62, +4.0
Cl Cl Br Cl Sc Sc Fe Fe Br Br Br Br Br Br Br Cl Br Br Br Br Br Br Br Br Br Br Br Br Br Br Br Br, ×4, 31.56, +4.5
Br Br Br Cl Fe Sc Fe Sc Br Br Br Br Br Br Br Br Cl Br Br Br Br Br Br Br Br Br Cl Br Cl Br Br Br, ×4, 31.66, +4.4
Cl Br Br Br Fe Sc Fe Sc Br Br Br Cl Br Br Br Br Br Br Br Br Br Br Br Br Br Br Cl Br Cl Br Br Br, ×4, 31.56, +3.9
Br Br Br Cl Fe Sc Fe Sc Br Br Br Cl Br Br Cl Br Br Br Br Br Br Br Br Br Br Br Br Br Cl Br Br Br, ×4, 31.57, +4.2
Br Br Br Cl Fe Sc Fe Sc Br Br Br Br Cl Br Br Br Br Br Br Br Br Br Br Br Br Br Br Br Br Cl Cl Br, Pc, ×2, 31.48, +3.9
Cl Br Br Br Fe Sc Fe Sc Br Br Br Cl Br Br Br Br Br Br Br Br Br Br Br Br Br Br Cl Br Br Cl Br Br, ×4, 31.56, +4.1
Br Br Br Cl Fe Sc Fe Sc Br Br Br Cl Br Br Cl Br Br Br Br Br Br Br Br Br Br Br Br Br Br Cl Br Br, ×4, 31.57, +4.2
Cl Br Br Br Fe Sc Fe Sc Br Br Br Cl Cl Br Br Br Br Br Br Br Br Br Br Br Br Br Br Br Br Br Cl Br, ×4, 31.47, +3.7
Br Cl Cl Br Sc Fe Fe Sc Br Br Br Cl Cl Br Br Br Br Br Br Br Br Br Br Br Br Br Br Br Br Br Br Br, P-1, ×2, 31.52, +3.6
Br Br Br Br Fe Sc Fe Sc Br Br Cl Cl Br Br Cl Br Br Br Br Br Br Br Br Br Br Br Br Br Br Br Br Cl, ×4, 31.66, +4.4
Br Cl Br Br Sc Fe Fe Sc Br Br Br Br Cl Cl Cl Br Br Br Br Br Br Br Br Br Br Br Br Br Br Br Br Br, ×4, 31.69, +4.4
Cl Br Br Cl Fe Sc Fe Sc Br Br Br Br Cl Br Br Br Br Br Br Br Br Br Br Br Br Br Cl Br Br Br Br Br, ×4, 31.50, +3.8
Br Br Br Br Fe Sc Fe Sc Br Br Cl Cl Br Br Br Br Cl Br Br Br Br Br Br Br Br Br Br Br Br Br Cl Br, ×4, 31.67, +4.4
Cl Br Br Br Fe Sc Fe Sc Br Br Br Br Cl Br Br Br Br Br Br Br Br Br Br Br Br Br Br Br Br Cl Cl Br, ×4, 31.51, +4.2
Br Br Br Br Fe Sc Fe Sc Br Br Br Cl Br Br Br Br Br Br Br Br Br Br Br Br Br Br Cl Br Br Br Cl Cl, ×4, 31.61, +4.5
Cl Br Br Br Fe Sc Fe Sc Br Br Br Br Br Br Br Br Cl Br Br Br Br Br Br Br Br Br Cl Br Br Br Cl Br, ×4, 31.66, +4.4
Br Br Br Br Fe Sc Fe Sc Br Br Br Cl Br Br Br Br Cl Br Br Br Br Br Br Br Br Br Cl Br Br Br Br Cl, ×4, 31.65, +4.1
Cl Cl Br Cl Sc Sc Fe Fe Br Br Br Br Br Br Br Br Br Br Br Br Br Br Br Br Br Br Br Br Br Cl Br Br, ×4, 31.48, +3.8
Br Br Br Cl Fe Sc Fe Sc Br Br Br Cl Br Br Br Br Br Br Br Br Br Br Br Br Br Br Cl Br Cl Br Br Br, ×4, 31.57, +4.0
Br Br Br Br Fe Sc Sc Fe Br Br Cl Br Br Br Br Br Br Br Br Br Br Br Br Cl Cl Br Br Br Br Cl Br Br, ×4, 31.67, +4.3
Br Br Br Br Fe Sc Fe Sc Br Br Cl Br Cl Br Cl Br Br Br Br Br Br Br Br Br Br Br Br Br Br Br Cl Br, ×4, 31.66, +4.3
Cl Br Br Cl Fe Sc Fe Sc Br Br Br Br Br Br Br Br Br Br Br Br Br Br Br Br Br Br Br Br Cl Br Cl Br, P-1, ×2, 31.48, +4.3
Br Cl Cl Cl Sc Sc Fe Fe Br Br Br Br Br Br Br Br Br Br Br Br Br Br Br Br Br Br Br Br Br Br Br Cl, ×4, 31.57, +4.2
Br Cl Br Br Sc Fe Fe Sc Br Br Br Cl Cl Br Br Br Br Br Br Br Br Br Br Br Br Br Br Br Br Br Cl Br, ×4, 31.50, +3.9
Cl Br Br Br Fe Sc Fe Sc Br Br Br Cl Br Br Cl Br Br Br Br Br Br Br Br Br Br Br Br Br Br Cl Br Br, ×4, 31.57, +4.0
Br Br Br Br Fe Fe Sc Sc Br Br Br Cl Br Br Cl Br Br Br Br Br Br Br Br Cl Cl Br Br Br Br Br Br Br, ×4, 31.63, +3.7
Cl Br Cl Cl Sc Sc Fe Fe Br Br Br Br Br Br Br Br Br Br Cl Br Br Br Br Br Br Br Br Br Br Br Br Br, ×4, 31.53, +4.2
Br Br Br Cl Fe Sc Sc Fe Br Br Cl Br Br Br Br Br Br Br Br Br Br Br Br Cl Br Br Br Br Br Cl Br Br, ×4, 31.60, +4.2
Br Br Br Br Fe Sc Fe Sc Br Br Cl Br Cl Br Cl Br Br Br Br Br Br Br Br Br Br Br Br Br Cl Br Br Br, ×4, 31.66, +4.2
Cl Br Cl Cl Sc Sc Fe Fe Br Br Br Br Br Br Br Br Br Br Br Br Cl Br Br Br Br Br Br Br Br Br Br Br, ×4, 31.52, +4.3
Br Br Br Br Fe Fe Sc Sc Br Br Br Br Cl Br Br Br Br Br Br Br Br Br Br Cl Cl Cl Br Br Br Br Br Br, ×4, 31.65, +4.4
Br Br Br Br Fe Sc Fe Sc Br Br Cl Cl Br Br Br Br Cl Br Br Br Br Br Br Br Br Br Br Br Br Cl Br Br, ×4, 31.67, +4.4
Br Br Cl Cl Sc Sc Fe Fe Br Br Cl Br Br Br Br Br Br Br Br Br Br Br Br Br Br Br Br Br Br Br Br Cl, ×4, 31.61, +4.4
Br Br Cl Br Sc Fe Fe Sc Br Br Br Cl Cl Br Br Cl Br Br Br Br Br Br Br Br Br Br Br Br Br Br Br Br, ×4, 31.57, +4.2
Cl Br Br Cl Fe Sc Fe Sc Br Br Br Br Br Br Br Br Br Br Br Br Br Br Br Br Br Br Cl Br Br Br Br Cl, ×4, 31.55, +4.0
Cl Br Br Br Fe Sc Fe Sc Br Br Br Cl Br Br Cl Br Cl Br Br Br Br Br Br Br Br Br Br Br Br Br Br Br, ×4, 31.62, +4.3

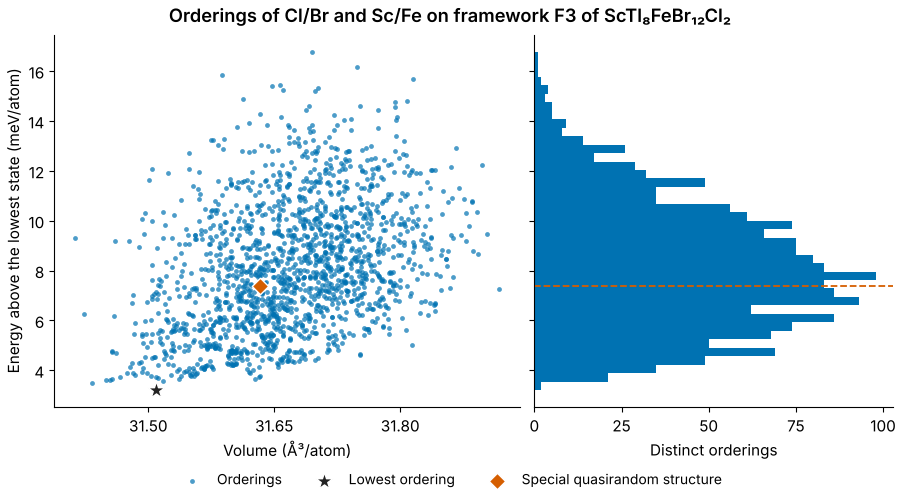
A sample of 1,722 orderings of Cl/Br and Sc/Fe in the 48-atom cell of framework F3, weighted towards low energies, lies from +3.2 to +16.8 meV/atom once relaxed. The special quasirandom structure lies at +7.4.
